# Powder patterns and thermal motion: Na4SrTe2F2, polymorph F2

DFT here is VASP in r²SCAN+rVV10.

The nominal charges in Na4SrTe2F2 are Na +1, Sr +2, Te -2 and F -1.

The phonons here are calculated in the learned interatomic potential that was used for the structure search.

A powder pattern is how a laboratory would recognise the phase. The lines' places follow from the cell by Bragg's law, λ = 2d sin θ, and their strengths from the structure factor F = Σ f·exp(−2π² g·U·g)·exp(2πi g·r), summed over the atoms. Here g is the reciprocal vector of length 1/d, r an atom's place, U its tensor of mean square displacements, and f its scattering strength. For X-rays f starts at the atomic number and falls with sin θ/λ, and for neutrons it's a fixed length, which doesn't grow with the atomic number. Both come from standard tables for neutral, natural atoms. The wavelength is set to λ = 1.5406 Å (copper Kα₁) throughout.

Polymorph F2's values are those of ordering F2-1 (Pm, 54 atoms) alone. It stands for 100% of the weight at 300 K, which is its own and that of any other orderings that weren't calculated and are assigned to it. It is periodic, so disorder among the sites isn't included.

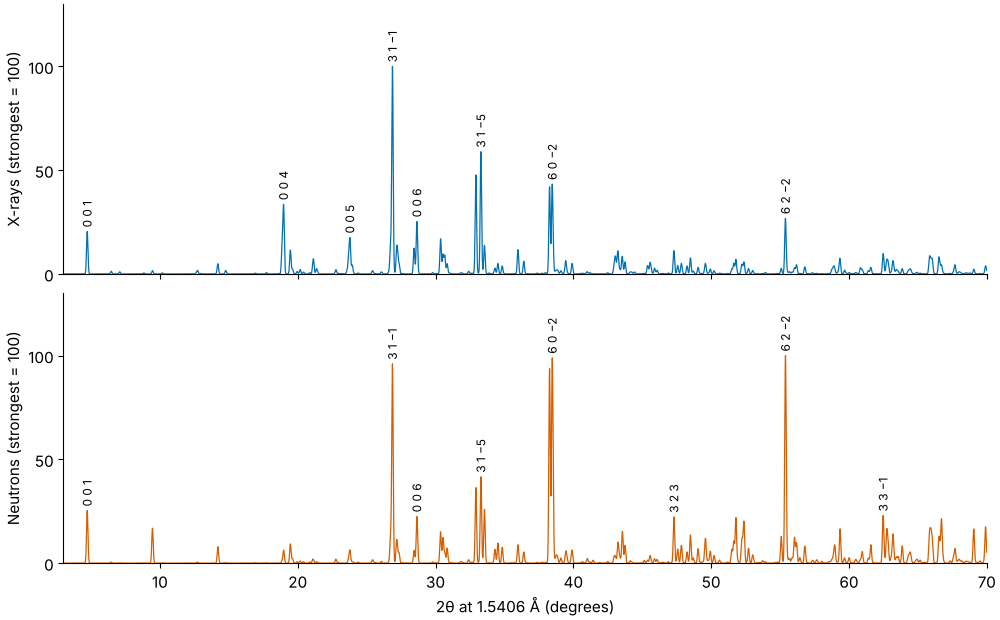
The calculated powder pattern of F2, for X-rays (top) and neutrons (bottom). Lines are given a full width of 0.12°, and some strong peaks are labelled, in the conventional cell of F2, by the reflection that adds the most at their top.

## Polymorph F2

DFT's static cell, in Pm, has a = 13.941, b = 4.650 and c = 19.006 Å, with α = 90.0°, β = 103.0° and γ = 90.0°. The thermal strain comes from the learned potential's phonons in twelve strained cells. To first order it is the elastic compliance times Σ E·γ/V, where E is a mode's energy with its zero-point part, γ its Grüneisen tensor and V the volume. At 300 K that gives 0.67%, 1.06% and 0.96% along a, b and c. The cell then has a = 14.034, b = 4.700 and c = 19.189 Å, with α = 90.0°, β = 103.2° and γ = 90.0°, which is 2.6% larger in volume. The fractional coordinates are left as DFT's.

### Thermal motion

An atom of mass m has U = Σ E·e·e*/(m·ω²), averaged over the mesh's wave vectors and summed over the branches, where E is a mode's energy with its zero-point part and e the atom's part of its eigenvector. These come from the learned potential's harmonic phonons, on a mesh of 16×6×4. A finite mesh misses a little of the longest waves' motion. At 300 K the distinct sites have the following, in Å², with B = 8π²U for the mean.

| Element and Wyckoff letter | x | y | z | Least U | Middle | Greatest | Mean U | B |
| --- | --- | --- | --- | --- | --- | --- | --- | --- |
| F b | 0.6448 | 0.5000 | 0.9963 | 0.0110 | 0.0135 | 0.0181 | 0.0142 | 1.12 |
| F a | 0.1777 | 0.0000 | 0.0696 | 0.0121 | 0.0142 | 0.0149 | 0.0137 | 1.08 |
| F b | 0.8166 | 0.5000 | 0.4961 | 0.0129 | 0.0129 | 0.0166 | 0.0142 | 1.12 |
| F b | 0.5618 | 0.5000 | 0.7525 | 0.0132 | 0.0132 | 0.0137 | 0.0134 | 1.06 |
| F b | 0.9642 | 0.5000 | 0.9907 | 0.0104 | 0.0139 | 0.0266 | 0.0170 | 1.34 |
| F a | 0.5281 | 0.0000 | 0.0713 | 0.0118 | 0.0120 | 0.0219 | 0.0152 | 1.20 |
| F b | 0.1526 | 0.5000 | 0.5009 | 0.0122 | 0.0133 | 0.0208 | 0.0154 | 1.22 |
| F b | 0.8933 | 0.5000 | 0.7473 | 0.0125 | 0.0129 | 0.0131 | 0.0129 | 1.02 |
| F b | 0.3049 | 0.5000 | 0.9928 | 0.0117 | 0.0136 | 0.0158 | 0.0137 | 1.08 |
| F a | 0.8437 | 0.0000 | 0.0670 | 0.0118 | 0.0140 | 0.0305 | 0.0188 | 1.48 |
| F b | 0.4828 | 0.5000 | 0.5015 | 0.0123 | 0.0132 | 0.0205 | 0.0153 | 1.21 |
| F b | 0.2277 | 0.5000 | 0.7502 | 0.0125 | 0.0129 | 0.0137 | 0.0130 | 1.03 |
| Na a | 0.2841 | 0.0000 | 0.9928 | 0.0135 | 0.0161 | 0.0273 | 0.0190 | 1.50 |
| Na a | 0.8192 | 0.0000 | 0.5061 | 0.0129 | 0.0178 | 0.0214 | 0.0174 | 1.37 |
| Na b | 0.1901 | 0.5000 | 0.0562 | 0.0137 | 0.0144 | 0.0452 | 0.0244 | 1.93 |
| Na a | 0.5625 | 0.0000 | 0.7533 | 0.0128 | 0.0225 | 0.0257 | 0.0203 | 1.61 |
| Na b | 0.3963 | 0.5000 | 0.7552 | 0.0130 | 0.0232 | 0.0242 | 0.0201 | 1.59 |
| Na b | 0.8557 | 0.5000 | 0.6251 | 0.0135 | 0.0206 | 0.0221 | 0.0187 | 1.48 |
| Na b | 0.6089 | 0.5000 | 0.8769 | 0.0121 | 0.0263 | 0.0275 | 0.0220 | 1.74 |
| Na b | 0.6453 | 0.5000 | 0.5036 | 0.0135 | 0.0201 | 0.0203 | 0.0180 | 1.42 |
| Na b | 0.1145 | 0.5000 | 0.3605 | 0.0249 | 0.0250 | 0.0365 | 0.0288 | 2.27 |
| Na a | 0.6698 | 0.0000 | 0.0213 | 0.0161 | 0.0167 | 0.0590 | 0.0306 | 2.42 |
| Na a | 0.1545 | 0.0000 | 0.4990 | 0.0134 | 0.0193 | 0.0238 | 0.0188 | 1.49 |
| Na a | 0.8926 | 0.0000 | 0.7492 | 0.0125 | 0.0200 | 0.0219 | 0.0181 | 1.43 |
| Na b | 0.7282 | 0.5000 | 0.7509 | 0.0127 | 0.0224 | 0.0229 | 0.0193 | 1.53 |
| Na b | 0.1936 | 0.5000 | 0.6254 | 0.0133 | 0.0217 | 0.0219 | 0.0190 | 1.50 |
| Na b | 0.9330 | 0.5000 | 0.8710 | 0.0122 | 0.0198 | 0.0262 | 0.0194 | 1.53 |
| Na b | 0.9910 | 0.5000 | 0.5022 | 0.0133 | 0.0206 | 0.0208 | 0.0182 | 1.44 |
| Na b | 0.4358 | 0.5000 | 0.3626 | 0.0247 | 0.0250 | 0.0315 | 0.0271 | 2.14 |
| Na a | 0.4797 | 0.0000 | 0.5003 | 0.0133 | 0.0199 | 0.0223 | 0.0185 | 1.46 |
| Na b | 0.8107 | 0.5000 | 0.0161 | 0.0129 | 0.0284 | 0.0895 | 0.0436 | 3.44 |
| Na a | 0.2282 | 0.0000 | 0.7506 | 0.0125 | 0.0199 | 0.0257 | 0.0193 | 1.53 |
| Na b | 0.0599 | 0.5000 | 0.7477 | 0.0129 | 0.0212 | 0.0214 | 0.0185 | 1.46 |
| Na b | 0.5194 | 0.5000 | 0.6268 | 0.0138 | 0.0214 | 0.0217 | 0.0190 | 1.50 |
| Na b | 0.2564 | 0.5000 | 0.8733 | 0.0117 | 0.0210 | 0.0262 | 0.0196 | 1.55 |
| Na b | 0.3171 | 0.5000 | 0.4986 | 0.0127 | 0.0203 | 0.0226 | 0.0186 | 1.47 |
| Sr a | 0.2284 | 0.0000 | 0.2064 | 0.0113 | 0.0113 | 0.0122 | 0.0116 | 0.91 |
| Sr b | 0.7746 | 0.5000 | 0.3604 | 0.0099 | 0.0111 | 0.0124 | 0.0111 | 0.88 |
| Sr a | 0.5564 | 0.0000 | 0.2029 | 0.0104 | 0.0109 | 0.0123 | 0.0112 | 0.88 |
| Sr b | 0.4851 | 0.5000 | 0.0248 | 0.0096 | 0.0102 | 0.0154 | 0.0117 | 0.93 |
| Sr a | 0.8904 | 0.0000 | 0.1978 | 0.0099 | 0.0123 | 0.0129 | 0.0117 | 0.92 |
| Sr a | 0.9945 | 0.0000 | 0.0196 | 0.0098 | 0.0105 | 0.0169 | 0.0124 | 0.98 |
| Te b | 0.3871 | 0.5000 | 0.1817 | 0.0097 | 0.0106 | 0.0178 | 0.0127 | 1.00 |
| Te a | 0.6144 | 0.0000 | 0.3815 | 0.0106 | 0.0116 | 0.0122 | 0.0115 | 0.91 |
| Te a | 0.6888 | 0.0000 | 0.6254 | 0.0113 | 0.0115 | 0.0118 | 0.0115 | 0.91 |
| Te a | 0.4336 | 0.0000 | 0.8817 | 0.0114 | 0.0121 | 0.0142 | 0.0126 | 0.99 |
| Te b | 0.7174 | 0.5000 | 0.1818 | 0.0111 | 0.0112 | 0.0133 | 0.0119 | 0.94 |
| Te a | 0.9473 | 0.0000 | 0.3782 | 0.0113 | 0.0117 | 0.0123 | 0.0118 | 0.93 |
| Te a | 0.0225 | 0.0000 | 0.6238 | 0.0113 | 0.0114 | 0.0118 | 0.0115 | 0.91 |
| Te a | 0.7700 | 0.0000 | 0.8761 | 0.0119 | 0.0126 | 0.0134 | 0.0127 | 1.00 |
| Te b | 0.0521 | 0.5000 | 0.1757 | 0.0104 | 0.0106 | 0.0167 | 0.0126 | 0.99 |
| Te a | 0.2805 | 0.0000 | 0.3804 | 0.0106 | 0.0134 | 0.0140 | 0.0127 | 1.00 |
| Te a | 0.3575 | 0.0000 | 0.6290 | 0.0111 | 0.0114 | 0.0123 | 0.0116 | 0.92 |
| Te a | 0.0950 | 0.0000 | 0.8709 | 0.0107 | 0.0129 | 0.0132 | 0.0123 | 0.97 |

| T (K) | Mean U of F | Mean U of Na | Mean U of Sr | Mean U of Te |
| --- | --- | --- | --- | --- |
| 0 | 0.0046 | 0.0053 | 0.0020 | 0.0018 |
| 100 | 0.0065 | 0.0086 | 0.0043 | 0.0043 |
| 200 | 0.0104 | 0.0148 | 0.0079 | 0.0082 |
| 300 | 0.0147 | 0.0215 | 0.0116 | 0.0121 |
| 400 | 0.0192 | 0.0284 | 0.0154 | 0.0161 |
| 600 | 0.0284 | 0.0422 | 0.0230 | 0.0240 |
| 900 | 0.0423 | 0.0630 | 0.0344 | 0.0360 |

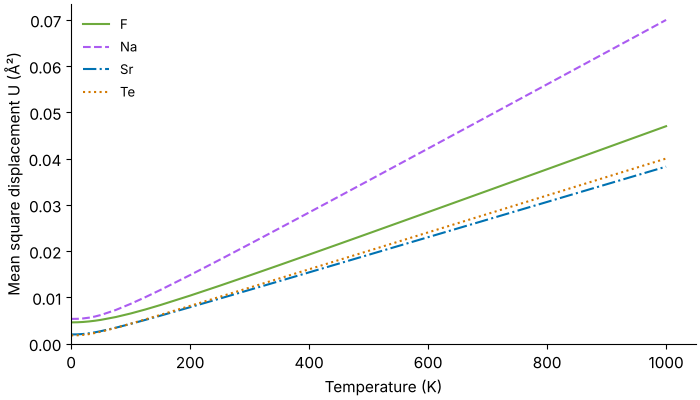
The harmonic mean square displacement along one direction in F2, averaged over directions and over each element's atoms. What remains at 0 K is zero-point motion.

### The strongest X-ray line, worked through

For 3 1 −1, d = 3.3152 Å, so 2θ = 26.87° and sin θ/λ = 0.1508 per Å. Each element's sum is over its atoms in the calculated cell of 54, and holds their phases and thermal factors.

| Element | f (electrons) | Sum, real part | Imaginary part |
| --- | --- | --- | --- |
| F | 7.55 | −10.874 | 3.807 |
| Na | 9.01 | 7.140 | −2.604 |
| Sr | 32.12 | −2.000 | 0.086 |
| Te | 44.79 | −11.101 | 3.525 |

Adding f times each sum gives |F| = 602.5 electrons. The line's strength is |F|² times the number of equivalent reflections, 4, times the Lorentz and polarisation factor (1 + cos²2θ)/(sin²θ·cos θ) = 34.2. Neutrons have the same form without the factor 1 + cos²2θ.

### Lines

From 2θ = 3.1° to 70°, 183 distinct reflections reach 1% of the strongest for X-rays or for neutrons. These are the 150 strongest. Reflections that overlap are listed apart.

| h k l | d (Å) | 2θ (°) | Equivalents | X-ray F (electrons) | X-ray strength (strongest = 100) | Neutron F (fm) | Neutron strength (strongest = 100) |
| --- | --- | --- | --- | --- | --- | --- | --- |
| 0 0 1 | 18.6829 | 4.73 | 2 | 72.9 | 25.1 | 17.0 | 27.0 |
| 0 0 2 | 9.3414 | 9.46 | 2 | 41.3 | 2.0 | 27.7 | 18.0 |
| 2 0 −1 | 6.9481 | 12.73 | 2 | 56.4 | 2.0 | 6.3 | 0.5 |
| 2 0 −2 | 6.2338 | 14.20 | 2 | 75.1 | 2.9 | 9.3 | 0.9 |
| 0 0 3 | 6.2276 | 14.21 | 2 | 72.5 | 2.7 | 26.5 | 7.3 |
| 2 0 1 | 5.9905 | 14.78 | 2 | 66.2 | 2.1 | 5.3 | 0.3 |
| 0 1 0 | 4.6996 | 18.87 | 2 | 226.9 | 14.8 | 13.5 | 1.1 |
| 3 0 −1 | 4.6774 | 18.96 | 2 | 227.4 | 14.7 | 14.7 | 1.3 |
| 0 0 4 | 4.6707 | 18.99 | 2 | 302.8 | 26.1 | 30.4 | 5.5 |
| 0 1 1 | 4.5576 | 19.46 | 4 | 128.3 | 8.9 | 21.9 | 5.4 |
| 3 0 0 | 4.5546 | 19.47 | 2 | 140.8 | 5.3 | 28.5 | 4.6 |
| 3 0 −2 | 4.5203 | 19.62 | 2 | 101.1 | 2.7 | 20.1 | 2.2 |
| 1 1 −1 | 4.3975 | 20.18 | 4 | 71.9 | 2.6 | 10.3 | 1.1 |
| 3 0 1 | 4.2095 | 21.09 | 2 | 105.0 | 2.5 | 17.9 | 1.5 |
| 0 1 2 | 4.1982 | 21.15 | 4 | 128.3 | 7.5 | 9.9 | 0.9 |
| 3 0 −3 | 4.1558 | 21.36 | 2 | 115.3 | 3.0 | 11.1 | 0.6 |
| 1 1 2 | 3.9023 | 22.77 | 4 | 79.4 | 2.5 | 15.6 | 2.0 |
| 3 0 2 | 3.7691 | 23.59 | 2 | 102.2 | 1.9 | 3.2 | 0.0 |
| 0 1 3 | 3.7513 | 23.70 | 4 | 159.7 | 9.2 | 15.7 | 1.9 |
| 0 0 5 | 3.7366 | 23.79 | 2 | 330.4 | 19.4 | 41.0 | 6.4 |
| 3 0 −4 | 3.7116 | 23.96 | 2 | 171.9 | 5.2 | 14.1 | 0.7 |
| 3 0 3 | 3.3318 | 26.73 | 2 | 324.0 | 14.6 | 64.5 | 12.7 |
| 3 1 −1 | 3.3152 | 26.87 | 4 | 602.5 | 100.0 | 118.7 | 85.2 |
| 0 1 4 | 3.3129 | 26.89 | 4 | 294.9 | 23.9 | 54.8 | 18.1 |
| 3 0 −5 | 3.2789 | 27.17 | 2 | 301.9 | 12.3 | 59.0 | 10.3 |
| 3 1 0 | 3.2706 | 27.24 | 4 | 184.6 | 9.1 | 26.5 | 4.1 |
| 3 1 −2 | 3.2579 | 27.35 | 4 | 145.8 | 5.6 | 29.4 | 5.1 |
| 3 1 1 | 3.1355 | 28.44 | 4 | 250.0 | 15.3 | 34.7 | 6.5 |
| 0 0 6 | 3.1138 | 28.65 | 2 | 428.3 | 22.1 | 86.6 | 20.1 |
| 3 1 −3 | 3.1132 | 28.65 | 4 | 181.3 | 7.9 | 21.7 | 2.5 |
| 3 0 4 | 2.9425 | 30.35 | 2 | 259.8 | 7.2 | 61.9 | 9.2 |
| 3 1 2 | 2.9403 | 30.38 | 4 | 257.5 | 14.1 | 39.0 | 7.3 |
| 0 1 5 | 2.9248 | 30.54 | 4 | 232.6 | 11.3 | 52.3 | 13.0 |
| 3 1 −4 | 2.9127 | 30.67 | 4 | 226.5 | 10.7 | 33.5 | 5.3 |
| 3 0 −6 | 2.8969 | 30.84 | 2 | 236.5 | 5.7 | 56.8 | 7.5 |
| 3 1 3 | 2.7181 | 32.93 | 4 | 573.0 | 58.5 | 97.0 | 38.8 |
| 3 1 −5 | 2.6891 | 33.29 | 4 | 644.9 | 72.4 | 104.9 | 44.4 |
| 0 0 7 | 2.6690 | 33.55 | 2 | 443.8 | 16.9 | 117.9 | 27.6 |
| 3 0 5 | 2.6113 | 34.31 | 2 | 203.3 | 3.4 | 60.7 | 7.0 |
| 0 1 6 | 2.5957 | 34.53 | 4 | 191.6 | 5.9 | 51.4 | 10.0 |
| 3 0 −7 | 2.5731 | 34.84 | 2 | 245.0 | 4.7 | 66.2 | 8.1 |
| 3 1 4 | 2.4940 | 35.98 | 4 | 312.5 | 14.3 | 51.7 | 9.4 |
| 3 1 −6 | 2.4660 | 36.40 | 4 | 218.2 | 6.8 | 37.0 | 4.7 |
| 0 2 0 | 2.3498 | 38.27 | 2 | 896.7 | 51.6 | 252.9 | 100.0 |
| 6 0 −2 | 2.3387 | 38.46 | 2 | 855.8 | 46.5 | 239.8 | 89.1 |
| 0 0 8 | 2.3354 | 38.52 | 2 | 416.1 | 10.9 | 130.6 | 26.4 |
| 3 0 6 | 2.3343 | 38.54 | 2 | 105.3 | 0.7 | 35.4 | 1.9 |
| 0 1 7 | 2.3208 | 38.77 | 4 | 110.4 | 1.5 | 31.7 | 3.1 |
| 6 0 −3 | 2.3160 | 38.85 | 2 | 155.0 | 1.5 | 38.5 | 2.3 |
| 3 0 −8 | 2.3023 | 39.09 | 2 | 171.3 | 1.8 | 41.3 | 2.6 |
| 3 1 5 | 2.2826 | 39.44 | 4 | 252.0 | 7.6 | 42.1 | 5.2 |
| 0 2 2 | 2.2788 | 39.51 | 4 | 36.1 | 0.2 | 26.1 | 2.0 |
| 6 0 −4 | 2.2602 | 39.85 | 2 | 57.6 | 0.2 | 37.6 | 2.1 |
| 3 1 −7 | 2.2569 | 39.91 | 4 | 228.8 | 6.1 | 43.8 | 5.6 |
| 0 2 3 | 2.1985 | 41.02 | 4 | 61.2 | 0.4 | 24.8 | 1.7 |
| 6 0 2 | 2.1047 | 42.94 | 2 | 199.9 | 2.0 | 31.6 | 1.3 |
| 3 0 7 | 2.1029 | 42.98 | 2 | 237.3 | 2.8 | 41.1 | 2.1 |
| 3 2 −1 | 2.0997 | 43.04 | 4 | 185.4 | 3.4 | 14.0 | 0.5 |
| 0 2 4 | 2.0991 | 43.06 | 4 | 246.5 | 6.0 | 29.1 | 2.1 |
| 6 1 −2 | 2.0938 | 43.17 | 4 | 182.4 | 3.3 | 17.3 | 0.8 |
| 0 1 8 | 2.0914 | 43.22 | 4 | 251.9 | 6.2 | 36.0 | 3.3 |
| 3 1 6 | 2.0906 | 43.24 | 4 | 228.4 | 5.1 | 49.7 | 6.2 |
| 3 2 0 | 2.0883 | 43.29 | 4 | 116.7 | 1.3 | 26.9 | 1.8 |
| 6 1 −1 | 2.0841 | 43.38 | 4 | 129.5 | 1.6 | 27.5 | 1.9 |
| 6 0 −6 | 2.0779 | 43.52 | 2 | 283.1 | 3.9 | 25.2 | 0.8 |
| 3 0 −9 | 2.0762 | 43.56 | 2 | 190.7 | 1.7 | 55.7 | 3.8 |
| 0 0 9 | 2.0759 | 43.56 | 2 | 308.7 | 4.6 | 93.3 | 10.8 |
| 3 1 −8 | 2.0675 | 43.75 | 4 | 266.5 | 6.8 | 59.5 | 8.7 |
| 6 0 3 | 1.9968 | 45.38 | 2 | 323.1 | 4.6 | 34.5 | 1.4 |
| 0 2 5 | 1.9892 | 45.57 | 4 | 270.0 | 6.3 | 39.7 | 3.6 |
| 3 2 −4 | 1.9854 | 45.66 | 4 | 140.4 | 1.7 | 14.7 | 0.5 |
| 6 1 −5 | 1.9761 | 45.89 | 4 | 193.0 | 3.2 | 29.2 | 1.9 |
| 6 0 −7 | 1.9683 | 46.08 | 2 | 215.7 | 2.0 | 40.1 | 1.8 |
| 6 1 2 | 1.9209 | 47.28 | 4 | 265.2 | 5.6 | 61.3 | 8.1 |
| 3 2 3 | 1.9203 | 47.30 | 4 | 260.7 | 5.4 | 63.0 | 8.5 |
| 3 1 7 | 1.9195 | 47.32 | 4 | 189.8 | 2.9 | 59.4 | 7.6 |
| 3 2 −5 | 1.9100 | 47.57 | 4 | 244.2 | 4.7 | 57.8 | 7.1 |
| 6 1 −6 | 1.9004 | 47.82 | 4 | 220.4 | 3.8 | 50.4 | 5.4 |
| 3 1 −9 | 1.8991 | 47.86 | 4 | 154.8 | 1.9 | 41.6 | 3.6 |
| 6 0 4 | 1.8845 | 48.25 | 2 | 342.5 | 4.5 | 72.6 | 5.5 |
| 0 2 6 | 1.8757 | 48.50 | 4 | 349.6 | 9.2 | 82.4 | 14.0 |
| 0 0 10 | 1.8683 | 48.70 | 2 | 215.3 | 1.7 | 51.3 | 2.7 |
| 6 0 −8 | 1.8558 | 49.05 | 2 | 321.1 | 3.8 | 83.9 | 7.1 |
| 6 1 3 | 1.8378 | 49.56 | 4 | 214.2 | 3.3 | 56.9 | 6.4 |
| 3 2 4 | 1.8362 | 49.61 | 4 | 212.3 | 3.2 | 59.5 | 7.0 |
| 3 2 −6 | 1.8249 | 49.93 | 4 | 193.3 | 2.6 | 54.5 | 5.8 |
| 6 1 −7 | 1.8155 | 50.21 | 4 | 156.3 | 1.7 | 41.9 | 3.4 |
| 6 0 5 | 1.7731 | 51.50 | 2 | 285.5 | 2.7 | 84.7 | 6.7 |
| 3 1 8 | 1.7685 | 51.64 | 4 | 304.0 | 6.0 | 76.9 | 11.0 |
| 0 2 7 | 1.7637 | 51.79 | 4 | 362.8 | 8.5 | 111.8 | 23.1 |
| 3 1 −10 | 1.7505 | 52.21 | 4 | 259.5 | 4.3 | 66.5 | 8.1 |
| 6 1 4 | 1.7491 | 52.26 | 4 | 141.7 | 1.3 | 49.9 | 4.5 |
| 3 2 5 | 1.7467 | 52.33 | 4 | 165.2 | 1.7 | 57.6 | 6.0 |
| 6 0 −9 | 1.7452 | 52.39 | 2 | 419.0 | 5.6 | 135.9 | 16.8 |
| 3 2 −7 | 1.7351 | 52.71 | 4 | 200.4 | 2.5 | 62.9 | 7.1 |
| 6 1 −8 | 1.7261 | 53.01 | 4 | 164.6 | 1.7 | 46.8 | 3.9 |
| 6 0 6 | 1.6659 | 55.08 | 2 | 335.4 | 3.2 | 127.0 | 13.5 |
| 6 2 −2 | 1.6576 | 55.38 | 4 | 706.0 | 27.8 | 227.5 | 85.9 |
| 0 2 8 | 1.6564 | 55.43 | 4 | 339.0 | 6.4 | 123.5 | 25.3 |
| 3 2 6 | 1.6560 | 55.44 | 4 | 86.5 | 0.4 | 33.7 | 1.9 |
| 6 2 −3 | 1.6495 | 55.68 | 4 | 131.6 | 1.0 | 36.6 | 2.2 |
| 3 2 −8 | 1.6445 | 55.86 | 4 | 143.4 | 1.1 | 39.3 | 2.5 |
| 6 0 −10 | 1.6395 | 56.05 | 2 | 357.3 | 3.5 | 124.1 | 12.5 |
| 3 1 9 | 1.6356 | 56.19 | 4 | 263.2 | 3.7 | 70.7 | 8.1 |
| 6 2 −4 | 1.6289 | 56.44 | 4 | 47.6 | 0.1 | 35.6 | 2.0 |
| 3 1 −11 | 1.6198 | 56.79 | 4 | 280.3 | 4.1 | 73.2 | 8.6 |
| 6 1 6 | 1.5702 | 58.76 | 4 | 225.4 | 2.5 | 29.3 | 1.3 |
| 3 2 7 | 1.5670 | 58.89 | 4 | 213.2 | 2.2 | 38.5 | 2.2 |
| 6 0 7 | 1.5650 | 58.97 | 2 | 309.3 | 2.3 | 107.1 | 8.6 |
| 6 2 −6 | 1.5566 | 59.32 | 4 | 251.1 | 3.0 | 23.9 | 0.9 |
| 3 2 −9 | 1.5559 | 59.35 | 4 | 174.3 | 1.4 | 52.4 | 4.1 |
| 0 2 9 | 1.5557 | 59.36 | 4 | 256.7 | 3.1 | 88.5 | 11.7 |
| 6 1 −10 | 1.5480 | 59.69 | 4 | 203.8 | 2.0 | 37.2 | 2.0 |
| 6 0 −11 | 1.5403 | 60.01 | 2 | 186.4 | 0.8 | 61.4 | 2.8 |
| 6 2 3 | 1.5216 | 60.83 | 4 | 281.5 | 3.6 | 33.4 | 1.6 |
| 3 1 10 | 1.5186 | 60.96 | 4 | 192.9 | 1.7 | 59.6 | 5.1 |
| 6 2 −7 | 1.5089 | 61.40 | 4 | 186.6 | 1.5 | 38.8 | 2.1 |
| 3 1 −12 | 1.5047 | 61.58 | 4 | 273.3 | 3.3 | 76.4 | 8.2 |
| 9 0 1 | 1.4861 | 62.44 | 2 | 218.9 | 1.0 | 56.2 | 2.2 |
| 3 3 −1 | 1.4854 | 62.47 | 4 | 413.4 | 7.3 | 107.8 | 16.0 |
| 0 3 4 | 1.4852 | 62.48 | 4 | 200.8 | 1.7 | 50.1 | 3.5 |
| 3 0 11 | 1.4844 | 62.52 | 2 | 358.8 | 2.7 | 78.7 | 4.3 |
| 9 1 −3 | 1.4798 | 62.74 | 4 | 388.6 | 6.4 | 101.6 | 14.2 |
| 0 1 12 | 1.4779 | 62.83 | 4 | 356.2 | 5.3 | 78.3 | 8.4 |
| 9 1 −2 | 1.4770 | 62.87 | 4 | 199.6 | 1.7 | 36.8 | 1.8 |
| 9 1 −4 | 1.4734 | 63.04 | 4 | 128.6 | 0.7 | 38.6 | 2.0 |
| 3 0 −13 | 1.4702 | 63.19 | 2 | 402.6 | 3.4 | 99.3 | 6.7 |
| 6 2 4 | 1.4701 | 63.20 | 4 | 293.7 | 3.6 | 69.1 | 6.5 |
| 9 1 −1 | 1.4650 | 63.44 | 4 | 206.9 | 1.8 | 39.5 | 2.1 |
| 0 2 10 | 1.4624 | 63.57 | 4 | 183.7 | 1.4 | 48.9 | 3.2 |
| 6 2 −8 | 1.4564 | 63.86 | 4 | 274.2 | 3.0 | 80.0 | 8.6 |
| 9 0 2 | 1.4472 | 64.32 | 2 | 180.8 | 0.7 | 53.0 | 1.9 |
| 3 3 2 | 1.4466 | 64.35 | 4 | 185.3 | 1.4 | 35.8 | 1.7 |
| 0 3 5 | 1.4447 | 64.44 | 4 | 162.3 | 1.0 | 47.4 | 3.0 |
| 9 1 0 | 1.4447 | 64.44 | 4 | 182.9 | 1.3 | 37.9 | 1.9 |
| 3 3 3 | 1.4177 | 65.83 | 4 | 406.5 | 6.3 | 86.5 | 9.6 |
| 9 1 1 | 1.4169 | 65.86 | 4 | 325.9 | 4.0 | 71.7 | 6.6 |
| 3 1 11 | 1.4154 | 65.94 | 4 | 344.7 | 4.5 | 66.4 | 5.6 |
| 6 2 5 | 1.4154 | 65.95 | 4 | 242.9 | 2.2 | 80.4 | 8.3 |
| 3 3 −5 | 1.4135 | 66.04 | 4 | 460.1 | 8.0 | 93.9 | 11.2 |
| 9 1 −7 | 1.4046 | 66.52 | 4 | 474.8 | 8.4 | 91.6 | 10.6 |
| 3 1 −13 | 1.4031 | 66.60 | 4 | 309.3 | 3.5 | 61.9 | 4.8 |
| 6 2 −9 | 1.4010 | 66.71 | 4 | 355.0 | 4.6 | 128.9 | 20.9 |
| 0 3 6 | 1.3994 | 66.80 | 4 | 133.6 | 0.7 | 46.3 | 2.7 |
| 9 0 −9 | 1.3853 | 67.57 | 2 | 179.0 | 0.6 | 56.0 | 1.9 |
| 9 1 2 | 1.3831 | 67.69 | 4 | 299.8 | 3.2 | 60.2 | 4.5 |
| 3 3 4 | 1.3828 | 67.71 | 4 | 226.4 | 1.8 | 46.8 | 2.7 |
| 6 2 6 | 1.3590 | 69.06 | 4 | 281.2 | 2.7 | 120.1 | 17.3 |
| 6 2 −10 | 1.3445 | 69.91 | 4 | 301.5 | 3.0 | 117.5 | 16.3 |
| 3 3 5 | 1.3433 | 69.98 | 4 | 185.2 | 1.1 | 38.0 | 1.7 |

## Limits

As a test, six supercells were drawn from the harmonic phonons' own distribution of displacements, with zero-point motion. This is the rms force that the harmonic constants miss in them, as a share of the whole, at the first of 100, 300 and 600 K where it passes 40%. The test's supercell is smaller than the phonons', and has harmonic constants of its own. A large share need not shift an element's mean frequency much.

| T (K) | All atoms of F2 | F | Na | Sr | Te |
| --- | --- | --- | --- | --- | --- |
| 300 | 60% | 71% | 66% | 26% | 32% |

Texture, absorption, anomalous scattering and diffuse scattering are left out. Each ordering is periodic, so lines that come only from its order would be weaker, broader or absent in a disordered sample. In F2 60% of the rms force at 300 K isn't harmonic, so its values at that temperature and above are rough. No separate long-range electric term is added to the phonons, so the splitting of longitudinal from transverse optical modes is missing at Γ and rough near it.
